# The statistical mechanics of Ba12Zr2Ti2Si3Ge3Pb2O36

The nominal charges in Ba12Zr2Ti2Si3Ge3Pb2O36 are Ba +2, Zr +4, Ti +4, Si +4, Ge +4, Pb +4 and O -2. This works out the orderings within each of its polymorphs, which polymorph is lowest at each temperature, and whether it would split into other compounds. These energies come from a learned interatomic potential, not from DFT, and are for static structures at zero pressure. Heights are in meV per atom above the lowest state that the search found. A structure is given by its space group, its conventional cell in Å and degrees, and one atom of each site, with its Wyckoff position and fractional coordinates. Wave vectors and meshes refer to the primitive cell that was calculated, which isn't always the one printed. An atom's neighbours are those within 1.2 times the distance of its nearest, with each distance scaled by the two atoms' covalent radii, and any within the sum of those radii.

## Exchanges

The energy in eV to exchange two atoms and relax, from the cheapest to the dearest exchange tried:
In S1, in a cell of 60 atoms: Si with Ti, 1.29 to 1.78; Si with Ge, 0.00 to 0.26; Si with Zr, 1.63 to 3.51; Si with Pb, 1.90 to 2.93; Ti with Ge, 0.62 to 0.91; Ti with Zr, 0.88; Ti with Ba, 2.65 to 7.44; Ti with Pb, 0.68; Ge with Zr, 1.79 to 1.86; Ge with Ba, 6.88 to 9.12; Ge with Pb, 1.20 to 1.27; Zr with Ba, 3.07 to 4.23; Zr with Pb, 0.31 to 0.33; Ba with Pb, 4.53 to 4.92.
In S247, in a cell of 60 atoms: Si with Ti, 1.73 to 2.50; Si with Ge, 0.10 to 0.31; Si with Zr, 1.15 to 3.50; Si with Pb, 0.64 to 1.68; Ti with Ge, 0.67 to 1.50; Ti with Zr, -0.55 to 0.26; Ti with Ba, 2.63 to 5.05; Ti with Pb, 0.21 to 0.48; Ge with Zr, 0.72 to 2.13; Ge with Ba, 3.96 to 8.45; Ge with Pb, 0.05 to 0.76; Zr with Ba, 2.56 to 6.54; Zr with Pb, 0.13 to 0.71; Ba with Pb, 2.64 to 4.34.
In S408, in a cell of 60 atoms: Si with Ti, 1.00 to 1.61; Si with Ge, -0.08 to 0.26; Si with Zr, 1.23 to 3.04; Si with Pb, 0.32 to 3.40; Ti with Ge, 0.69 to 0.86; Ti with Zr, 0.34 to 1.18; Ti with Ba, 3.02 to 6.00; Ti with Pb, 0.73 to 2.86; Ge with Zr, 1.00 to 2.25; Ge with Ba, 6.51 to 8.41; Ge with Pb, 0.27 to 3.35; Zr with Ba, 2.87 to 4.47; Zr with Pb, 0.47 to 1.56; Ba with Pb, 0.75 to 3.79.

## Framework F1

Framework F1 was taken from state S1. In its cell of 60 atoms, Si, Ti, Ge, Zr and Pb share sites, which gives 1663200 arrangements. With the shared sites taken as alike it has space group C2/c, and 4 symmetry operations map the cell on itself. 2188 distinct ones were relaxed. A lattice cluster expansion proposed most of them, by importance sampling, but every energy is the potential's own.

At 300 K, kT = 0.02585 eV. For F1, the 10 largest terms g exp(−ΔE/kT), with ΔE in eV for the cell of 60 atoms above its lowest ordering, and g the number of arrangements that an ordering stands for:
4 × exp(−0.0000/0.02585) = 4
4 × exp(−0.2285/0.02585) = 0.0005804
4 × exp(−0.2579/0.02585) = 0.0001862
4 × exp(−0.3083/0.02585) = 2.65e-05
2 × exp(−0.3018/0.02585) = 1.702e-05
4 × exp(−0.3221/0.02585) = 1.55e-05
2 × exp(−0.3098/0.02585) = 1.247e-05
4 × exp(−0.3286/0.02585) = 1.209e-05
4 × exp(−0.3523/0.02585) = 4.823e-06
4 × exp(−0.3556/0.02585) = 4.255e-06
The other 2178 orderings add 3.033e-06.
Z = 4.001, so F = −kT ln Z = -0.0358 eV for the cell, or -0.60 meV/atom. The mean ΔE is 0.0001 eV, so S = ln Z + ⟨ΔE⟩/kT = 1.387 + 0.002 = 1.389 k for the cell, against ln 1663200 = 14.324 k for a random arrangement.

At 900 K, kT = 0.07756 eV. For F1, the 10 largest terms g exp(−ΔE/kT), with ΔE in eV for the cell of 60 atoms above its lowest ordering, and g the number of arrangements that an ordering stands for:
4 × exp(−0.0000/0.07756) = 4
4 × exp(−0.2285/0.07756) = 0.2102
4 × exp(−0.2579/0.07756) = 0.1439
4 × exp(−0.3083/0.07756) = 0.07512
4 × exp(−0.3221/0.07756) = 0.06283
4 × exp(−0.3286/0.07756) = 0.05784
4 × exp(−0.3523/0.07756) = 0.04258
2 × exp(−0.3018/0.07756) = 0.04083
4 × exp(−0.3556/0.07756) = 0.04083
2 × exp(−0.3098/0.07756) = 0.03681
The other 2178 orderings add 0.1923.
Z = 4.903, so F = −kT ln Z = -0.1233 eV for the cell, or -2.06 meV/atom. The mean ΔE is 0.0641 eV, so S = ln Z + ⟨ΔE⟩/kT = 1.590 + 0.826 = 2.416 k for the cell, against ln 1663200 = 14.324 k for a random arrangement.

The lowest ordering of F1:
P1; a 9.980, b 10.136, c 10.236, α 60.7, β 80.9, γ 71.3
Ba 0.872 0.409 0.983
Ba 0.616 0.155 0.997
Ba 0.377 0.560 0.678
Ba 0.112 0.320 0.669
Ba 0.865 0.697 0.337
Ba 0.638 0.467 0.338
Ba 0.387 0.849 0.996
Ba 0.131 0.609 0.985
Ba 0.887 0.011 0.670
Ba 0.635 0.754 0.679
Ba 0.367 0.200 0.336
Ba 0.136 0.970 0.329
Zr 0.001 0.997 0.003
Zr 0.502 0.168 0.663
Ti 0.002 0.332 0.334
Ti 0.499 0.838 0.330
Si 0.501 0.472 0.057
Si 0.767 0.346 0.690
Si 0.006 0.698 0.608
Ge 0.265 0.215 0.981
Ge 0.736 0.805 0.985
Ge 0.238 0.956 0.681
Pb 0.252 0.584 0.333
Pb 0.752 0.085 0.332
O 0.158 0.405 0.891
O 0.387 0.214 0.832
O 0.419 0.422 0.973
O 0.152 0.101 0.996
O 0.115 0.280 0.205
O 0.373 0.084 0.139
O 0.608 0.659 0.459
O 0.862 0.391 0.536
O 0.919 0.570 0.689
O 0.658 0.263 0.669
O 0.674 0.452 0.765
O 0.883 0.205 0.824
O 0.110 0.780 0.164
O 0.378 0.533 0.161
O 0.368 0.743 0.295
O 0.131 0.428 0.371
O 0.127 0.637 0.503
O 0.395 0.389 0.502
O 0.614 0.957 0.837
O 0.843 0.707 0.892
O 0.849 0.899 0.005
O 0.589 0.600 0.976
O 0.628 0.775 0.143
O 0.888 0.514 0.209
O 0.128 0.088 0.525
O 0.384 0.895 0.456
O 0.348 0.073 0.665
O 0.089 0.750 0.689
O 0.117 0.954 0.833
O 0.347 0.767 0.772
O 0.614 0.308 0.173
O 0.886 0.073 0.153
O 0.871 0.205 0.370
O 0.633 0.965 0.296
O 0.617 0.099 0.510
O 0.891 0.862 0.492
Ba has 9 to 11 O at 2.61–3.23 Å (uncounted ones from 3.17); Zr has 6 O at 2.05–2.12 Å; Ti has 4 O at 1.76–2.02 Å; Si has 4 O at 1.60–1.67 Å; Ge has 4 O at 1.72–1.81 Å; Pb has 6 O at 2.12–2.19 Å.
Volume 14.25 Å³/atom. Energy 0.0 meV/atom.

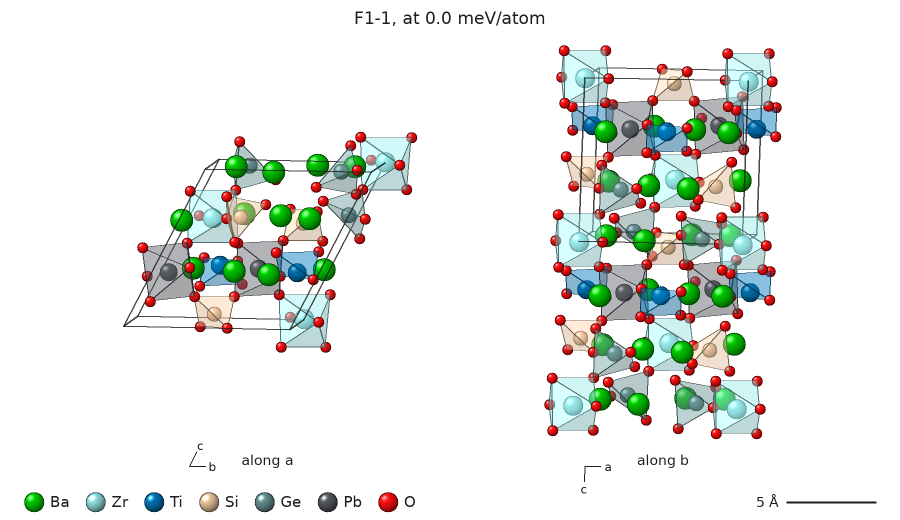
F1-1, at 0.0 meV/atom, seen along a (left) and along b (right), with its conventional cell outlined. Polyhedra are drawn round Zr, Ti, Si, Ge and Pb, and the bonds of Ba are left out.

The special quasirandom structure of F1, relaxed:
P1; a 10.060, b 10.103, c 10.213, α 60.5, β 81.1, γ 70.1
Ba 0.871 0.398 0.004
Ba 0.607 0.123 0.025
Ba 0.366 0.536 0.684
Ba 0.126 0.287 0.656
Ba 0.852 0.708 0.310
Ba 0.631 0.455 0.315
Ba 0.404 0.852 0.011
Ba 0.142 0.597 0.010
Ba 0.877 0.054 0.649
Ba 0.617 0.823 0.658
Ba 0.394 0.207 0.316
Ba 0.158 0.982 0.307
Zr 0.747 0.410 0.671
Zr 0.009 0.999 0.989
Ti 0.008 0.336 0.329
Ti 0.254 0.933 0.667
Si 0.256 0.221 0.953
Si 0.494 0.792 0.400
Si 0.751 0.823 0.950
Ge 0.501 0.533 0.948
Ge 0.505 0.189 0.667
Ge 0.806 0.082 0.313
Pb 0.992 0.683 0.652
Pb 0.248 0.580 0.340
O 0.162 0.410 0.863
O 0.379 0.188 0.829
O 0.412 0.396 0.004
O 0.142 0.124 0.978
O 0.122 0.294 0.194
O 0.346 0.117 0.107
O 0.615 0.620 0.501
O 0.871 0.360 0.515
O 0.881 0.548 0.665
O 0.612 0.287 0.695
O 0.623 0.488 0.816
O 0.874 0.219 0.844
O 0.130 0.790 0.150
O 0.379 0.525 0.194
O 0.403 0.750 0.315
O 0.110 0.450 0.360
O 0.138 0.663 0.485
O 0.368 0.372 0.540
O 0.627 0.972 0.824
O 0.840 0.719 0.862
O 0.870 0.893 0.972
O 0.608 0.585 0.019
O 0.667 0.778 0.105
O 0.884 0.508 0.197
O 0.135 0.102 0.512
O 0.380 0.848 0.515
O 0.368 0.034 0.667
O 0.110 0.777 0.698
O 0.126 0.966 0.818
O 0.371 0.717 0.831
O 0.654 0.223 0.216
O 0.900 0.024 0.177
O 0.895 0.186 0.344
O 0.581 0.919 0.320
O 0.600 0.142 0.528
O 0.837 0.897 0.484
Ba has 10 to 12 O at 2.63–3.24 Å (uncounted ones from 3.27); Zr has 6 O at 2.02–2.22 Å; Ti has 5 or 6 O at 1.77–2.24 Å, not counting any longer bonds; Si has 4 O at 1.60–1.70 Å; Ge has 4 or 5 O at 1.72–2.05 Å; Pb has 4 or 5 O at 1.98–2.22 Å.
Volume 14.15 Å³/atom. Energy +33.2 meV/atom.

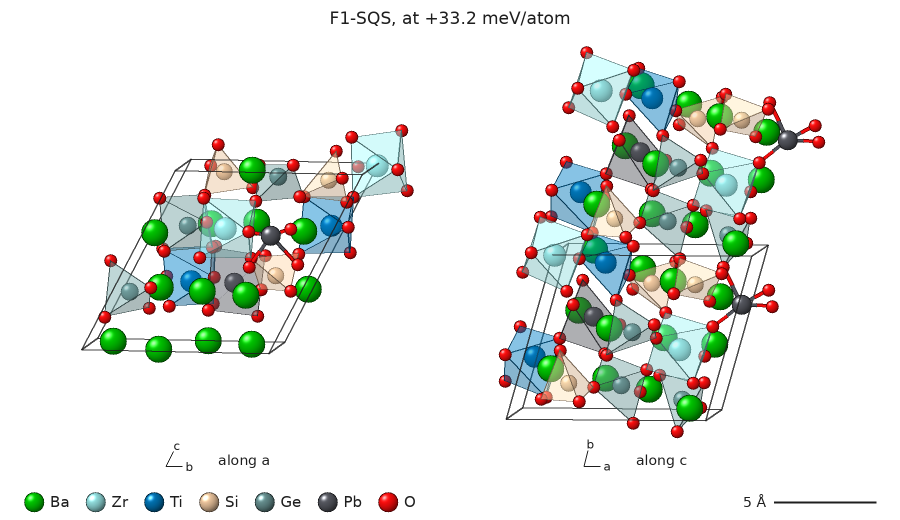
F1-SQS, at +33.2 meV/atom, seen along a (left) and along c (right), with its conventional cell outlined. Polyhedra are drawn round Zr, Ti, Si, Ge and Pb where four to nine neighbours enclose it, and the bonds of Ba are left out.

## Framework F2

Framework F2 was taken from state S247. In its cell of 60 atoms, Si, Ti, Ge, Zr and Pb share sites, which gives 1663200 arrangements. With the shared sites taken as alike it has space group P1, and 1 symmetry operations map the cell on itself. 1216 distinct ones were relaxed. A lattice cluster expansion proposed most of them, by importance sampling, but every energy is the potential's own.

At 300 K, kT = 0.02585 eV. For F2, the 10 largest terms g exp(−ΔE/kT), with ΔE in eV for the cell of 60 atoms above its lowest ordering, and g the number of arrangements that an ordering stands for:
1 × exp(−0.0000/0.02585) = 1
1 × exp(−0.1273/0.02585) = 0.007263
146.6 × exp(−0.2697/0.02585) = 0.004318
1 × exp(−0.1477/0.02585) = 0.003299
0.439 × exp(−0.1454/0.02585) = 0.001582
1 × exp(−0.1741/0.02585) = 0.001188
1 × exp(−0.1951/0.02585) = 0.0005274
1.544 × exp(−0.2249/0.02585) = 0.0002575
1 × exp(−0.2143/0.02585) = 0.0002509
1 × exp(−0.2290/0.02585) = 0.0001424
The other 1206 orderings add 0.0002537.
Z = 1.019, so F = −kT ln Z = -0.0005 eV for the cell, or -0.01 meV/atom. The mean ΔE is 0.0033 eV, so S = ln Z + ⟨ΔE⟩/kT = 0.019 + 0.126 = 0.145 k for the cell, against ln 1663200 = 14.324 k for a random arrangement.

At 900 K, kT = 0.07756 eV. For F2, the 10 largest terms g exp(−ΔE/kT), with ΔE in eV for the cell of 60 atoms above its lowest ordering, and g the number of arrangements that an ordering stands for:
146.6 × exp(−0.2697/0.07756) = 4.527
1 × exp(−0.0000/0.07756) = 1
1 × exp(−0.1273/0.07756) = 0.1937
1 × exp(−0.1477/0.07756) = 0.1489
614.1 × exp(−0.6637/0.07756) = 0.1179
40.69 × exp(−0.4605/0.07756) = 0.1073
1 × exp(−0.1741/0.07756) = 0.1059
1.544 × exp(−0.2249/0.07756) = 0.08498
1 × exp(−0.1951/0.07756) = 0.08079
0.439 × exp(−0.1454/0.07756) = 0.0673
The other 1206 orderings add 0.9126.
Z = 7.347, so F = −kT ln Z = -0.1547 eV for the cell, or -2.58 meV/atom. The mean ΔE is 0.2548 eV, so S = ln Z + ⟨ΔE⟩/kT = 1.994 + 3.286 = 5.280 k for the cell, against ln 1663200 = 14.324 k for a random arrangement.

The lowest ordering of F2:
P1; a 10.084, b 10.094, c 10.128, α 71.7, β 61.4, γ 80.6
Ba 0.994 0.596 0.152
Ba 0.996 0.851 0.362
Ba 0.695 0.127 0.277
Ba 0.685 0.395 0.501
Ba 0.317 0.588 0.471
Ba 0.339 0.873 0.707
Ba 0.993 0.138 0.659
Ba 0.006 0.347 0.906
Ba 0.671 0.638 0.757
Ba 0.685 0.883 0.051
Ba 0.315 0.132 0.954
Ba 0.294 0.375 0.240
Zr 0.007 0.744 0.746
Zr 0.323 0.001 0.342
Ti 0.678 0.003 0.676
Ti 0.332 0.507 0.839
Si 0.968 0.492 0.566
Si 0.985 0.190 0.321
Si 0.034 0.949 0.986
Ge 0.618 0.757 0.436
Ge 0.383 0.231 0.562
Ge 0.676 0.523 0.107
Pb 0.635 0.270 0.925
Pb 0.359 0.752 0.072
O 0.824 0.115 0.469
O 0.786 0.413 0.185
O 0.981 0.343 0.339
O 0.999 0.159 0.170
O 0.126 0.106 0.354
O 0.211 0.386 0.006
O 0.490 0.634 0.604
O 0.507 0.892 0.368
O 0.686 0.851 0.510
O 0.708 0.667 0.296
O 0.887 0.581 0.461
O 0.885 0.921 0.150
O 0.105 0.096 0.864
O 0.119 0.398 0.521
O 0.305 0.329 0.699
O 0.303 0.123 0.508
O 0.507 0.104 0.622
O 0.485 0.353 0.387
O 0.819 0.639 0.943
O 0.836 0.882 0.694
O 0.008 0.867 0.878
O 0.997 0.614 0.629
O 0.170 0.610 0.792
O 0.178 0.856 0.546
O 0.455 0.152 0.147
O 0.514 0.383 0.812
O 0.604 0.436 0.029
O 0.666 0.112 0.786
O 0.792 0.151 0.975
O 0.837 0.387 0.718
O 0.196 0.635 0.262
O 0.175 0.868 0.020
O 0.333 0.902 0.195
O 0.363 0.623 0.928
O 0.524 0.643 0.164
O 0.518 0.870 0.857
Ba has 8 to 12 O at 2.60–3.20 Å (uncounted ones from 3.19); Zr has 6 O at 2.00–2.29 Å; Ti has 5 O at 1.74–2.23 Å, not counting any longer bonds; Si has 4 O at 1.60–1.68 Å; Ge has 4 O at 1.72–1.81 Å; Pb has 6 O at 1.99–2.34 Å.
Volume 14.32 Å³/atom. Energy +7.2 meV/atom.

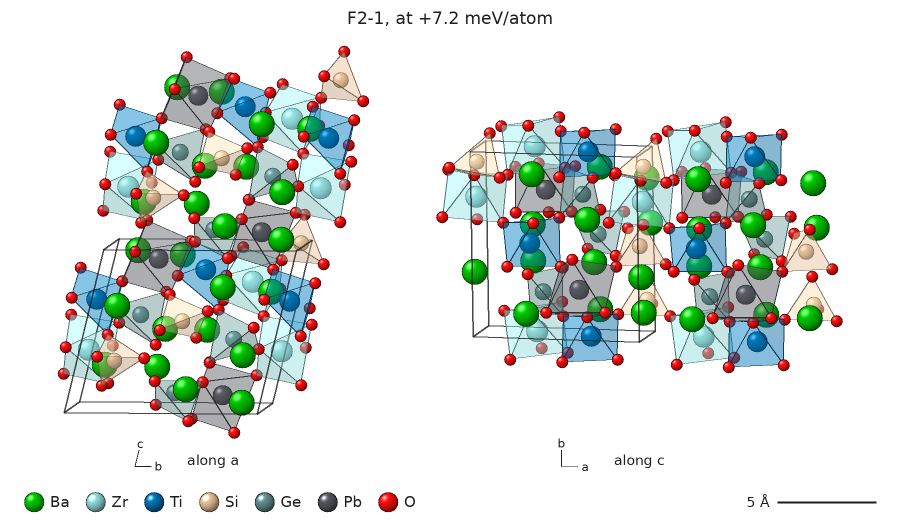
F2-1, at +7.2 meV/atom, seen along a (left) and along c (right), with its conventional cell outlined. Polyhedra are drawn round Zr, Ti, Si, Ge and Pb, and the bonds of Ba are left out.

The special quasirandom structure of F2, relaxed:
P1; a 9.981, b 10.054, c 10.200, α 60.5, β 81.8, γ 72.3
Ba 0.616 0.128 0.006
Ba 0.884 0.398 0.995
Ba 0.118 0.286 0.685
Ba 0.389 0.544 0.669
Ba 0.598 0.497 0.331
Ba 0.865 0.695 0.325
Ba 0.119 0.608 0.033
Ba 0.364 0.862 0.030
Ba 0.649 0.768 0.664
Ba 0.870 0.017 0.675
Ba 0.137 0.958 0.310
Ba 0.363 0.241 0.330
Zr 0.995 0.998 0.999
Zr 0.250 0.927 0.662
Ti 0.247 0.259 0.999
Ti 0.488 0.163 0.682
Si 0.485 0.887 0.350
Si 0.239 0.544 0.415
Si 0.708 0.806 0.981
Ge 0.015 0.706 0.625
Ge 0.769 0.370 0.669
Ge 0.979 0.299 0.373
Pb 0.508 0.503 0.994
Pb 0.748 0.092 0.334
O 0.155 0.433 0.845
O 0.393 0.193 0.835
O 0.391 0.342 0.014
O 0.132 0.118 0.992
O 0.150 0.269 0.157
O 0.392 0.990 0.194
O 0.569 0.702 0.439
O 0.862 0.339 0.510
O 0.838 0.522 0.635
O 0.615 0.328 0.654
O 0.632 0.462 0.837
O 0.859 0.196 0.824
O 0.095 0.800 0.153
O 0.388 0.554 0.145
O 0.322 0.677 0.345
O 0.150 0.482 0.349
O 0.118 0.595 0.535
O 0.362 0.377 0.526
O 0.628 0.973 0.827
O 0.916 0.680 0.784
O 0.861 0.841 0.980
O 0.681 0.663 0.965
O 0.632 0.801 0.132
O 0.920 0.479 0.215
O 0.127 0.162 0.489
O 0.374 0.917 0.478
O 0.374 0.058 0.669
O 0.132 0.810 0.622
O 0.114 0.958 0.821
O 0.376 0.724 0.809
O 0.652 0.321 0.176
O 0.860 0.049 0.153
O 0.919 0.155 0.364
O 0.600 0.988 0.317
O 0.625 0.127 0.512
O 0.885 0.849 0.481
Ba has 9 to 12 O at 2.62–3.28 Å (uncounted ones from 3.21); Zr has 5 or 6 O at 1.89–2.23 Å; Ti has 4 or 5 O at 1.76–2.16 Å, not counting any longer bonds; Si has 4 O at 1.59–1.74 Å; Ge has 4 O at 1.71–1.86 Å; Pb has 5 or 6 O at 1.99–2.25 Å.
Volume 14.15 Å³/atom. Energy +46.0 meV/atom.

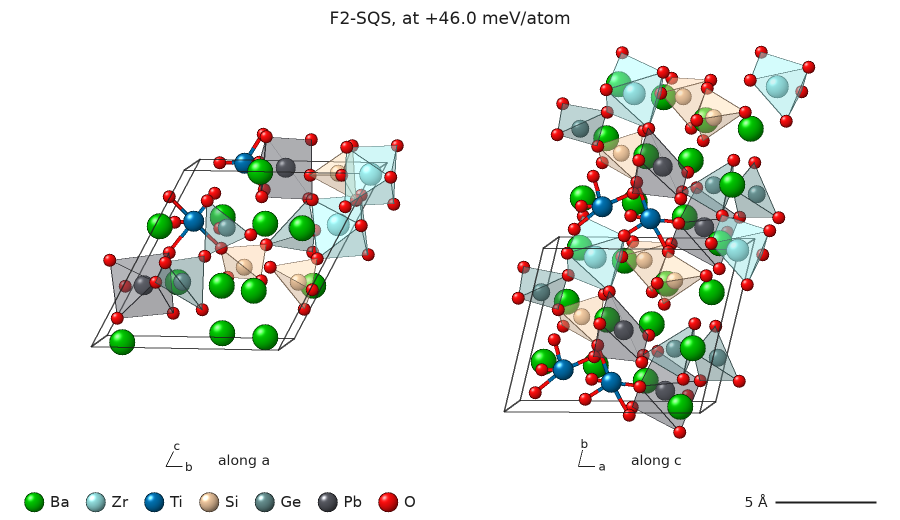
F2-SQS, at +46.0 meV/atom, seen along a (left) and along c (right), with its conventional cell outlined. Polyhedra are drawn round Zr, Si, Ge and Pb, and the bonds of Ba are left out.

## Framework F3

Framework F3 was taken from state S408. In its cell of 60 atoms, Si, Ti, Ge, Zr and Pb share sites, which gives 1663200 arrangements. With the shared sites taken as alike it has space group P1, and 1 symmetry operations map the cell on itself. 876 distinct ones were relaxed. A lattice cluster expansion proposed most of them, by importance sampling, but every energy is the potential's own. In 15 the atoms left the framework as they relaxed.

At 300 K, kT = 0.02585 eV. For F3, the 10 largest terms g exp(−ΔE/kT), with ΔE in eV for the cell of 60 atoms above its lowest ordering, and g the number of arrangements that an ordering stands for:
1 × exp(−0.0000/0.02585) = 1
1 × exp(−0.0574/0.02585) = 0.1087
1 × exp(−0.0809/0.02585) = 0.04378
1 × exp(−0.1170/0.02585) = 0.01083
1 × exp(−0.1213/0.02585) = 0.009182
1 × exp(−0.1306/0.02585) = 0.006393
1 × exp(−0.1549/0.02585) = 0.002503
1 × exp(−0.1694/0.02585) = 0.001424
1.442 × exp(−0.2103/0.02585) = 0.0004227
1 × exp(−0.2026/0.02585) = 0.0003946
The other 866 orderings add 0.0004349.
Z = 1.184, so F = −kT ln Z = -0.0044 eV for the cell, or -0.07 meV/atom. The mean ΔE is 0.0117 eV, so S = ln Z + ⟨ΔE⟩/kT = 0.169 + 0.454 = 0.623 k for the cell, against ln 1663200 = 14.324 k for a random arrangement.

At 900 K, kT = 0.07756 eV. For F3, the 10 largest terms g exp(−ΔE/kT), with ΔE in eV for the cell of 60 atoms above its lowest ordering, and g the number of arrangements that an ordering stands for:
1 × exp(−0.0000/0.07756) = 1
87.33 × exp(−0.4032/0.07756) = 0.4823
1 × exp(−0.0574/0.07756) = 0.4773
67.85 × exp(−0.3934/0.07756) = 0.4251
1 × exp(−0.0809/0.07756) = 0.3524
1 × exp(−0.1170/0.07756) = 0.2212
1 × exp(−0.1213/0.07756) = 0.2094
1 × exp(−0.1306/0.07756) = 0.1856
1 × exp(−0.1549/0.07756) = 0.1358
1 × exp(−0.1694/0.07756) = 0.1125
The other 866 orderings add 0.5954.
Z = 4.197, so F = −kT ln Z = -0.1112 eV for the cell, or -1.85 meV/atom. The mean ΔE is 0.1675 eV, so S = ln Z + ⟨ΔE⟩/kT = 1.434 + 2.160 = 3.594 k for the cell, against ln 1663200 = 14.324 k for a random arrangement.

The lowest ordering of F3:
P1; a 10.126, b 10.326, c 10.343, α 67.4, β 61.2, γ 78.1
Ba 0.340 0.622 0.484
Ba 0.974 0.877 0.385
Ba 0.983 0.615 0.134
Ba 0.633 0.898 0.062
Ba 0.642 0.611 0.788
Ba 0.305 0.888 0.705
Ba 0.318 0.131 0.948
Ba 0.994 0.393 0.870
Ba 0.982 0.146 0.600
Ba 0.625 0.334 0.588
Ba 0.622 0.094 0.353
Ba 0.350 0.328 0.207
Zr 0.311 0.740 0.100
Zr 0.978 0.005 0.005
Ti 0.994 0.519 0.498
Ti 0.988 0.238 0.233
Si 0.614 0.960 0.725
Si 0.286 0.982 0.314
Si 0.700 0.269 0.914
Ge 0.691 0.734 0.389
Ge 0.258 0.255 0.609
Ge 0.287 0.524 0.869
Pb 0.956 0.780 0.754
Pb 0.657 0.491 0.173
O 0.982 0.608 0.620
O 0.313 0.868 0.221
O 0.153 0.625 0.802
O 0.158 0.886 0.037
O 0.118 0.636 0.304
O 0.492 0.852 0.897
O 0.663 0.632 0.300
O 0.975 0.877 0.902
O 0.920 0.405 0.423
O 0.699 0.871 0.607
O 0.785 0.634 0.965
O 0.201 0.893 0.499
O 0.305 0.618 0.976
O 0.506 0.083 0.668
O 0.450 0.601 0.172
O 0.521 0.814 0.473
O 0.799 0.634 0.485
O 0.818 0.871 0.228
O 0.997 0.132 0.113
O 0.460 0.533 0.711
O 0.168 0.105 0.269
O 0.141 0.381 0.529
O 0.121 0.140 0.792
O 0.532 0.351 0.374
O 0.727 0.013 0.763
O 0.055 0.352 0.313
O 0.791 0.127 0.978
O 0.875 0.389 0.162
O 0.852 0.146 0.415
O 0.201 0.367 0.009
O 0.319 0.147 0.498
O 0.658 0.363 0.029
O 0.314 0.347 0.682
O 0.549 0.242 0.914
O 0.445 0.051 0.240
O 0.818 0.360 0.736
Ba has 8 to 11 O at 2.59–3.31 Å (uncounted ones from 3.11); Zr has 6 O at 1.99–2.18 Å; Ti has 5 O at 1.73–2.14 Å, not counting any longer bonds; Si has 4 O at 1.60–1.69 Å; Ge has 4 O at 1.71–1.82 Å; Pb has 5 or 6 O at 1.99–2.64 Å; O–O contacts of 1.46 Å.
Volume 14.57 Å³/atom. Energy +17.6 meV/atom.

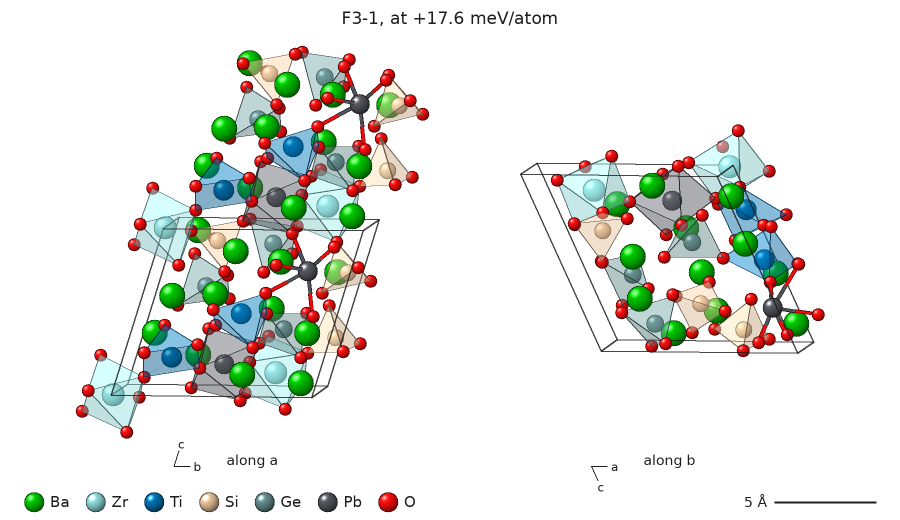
F3-1, at +17.6 meV/atom, seen along a (left) and along b (right), with its conventional cell outlined. Polyhedra are drawn round Zr, Ti, Si, Ge and Pb where four to nine neighbours enclose it, and the bonds of Ba are left out.

The special quasirandom structure of F3, relaxed:
P1; a 10.060, b 10.140, c 10.145, α 70.6, β 61.0, γ 80.7
Ba 0.311 0.622 0.476
Ba 0.003 0.900 0.381
Ba 0.971 0.652 0.153
Ba 0.662 0.894 0.061
Ba 0.629 0.612 0.832
Ba 0.317 0.852 0.717
Ba 0.348 0.105 0.983
Ba 0.989 0.366 0.871
Ba 0.998 0.125 0.611
Ba 0.649 0.364 0.565
Ba 0.676 0.119 0.292
Ba 0.341 0.346 0.226
Zr 0.972 0.747 0.771
Zr 0.339 0.233 0.586
Ti 0.639 0.749 0.447
Ti 0.653 0.513 0.196
Si 0.033 0.000 0.952
Si 0.633 0.947 0.694
Si 0.977 0.299 0.224
Ge 0.350 0.997 0.339
Ge 0.938 0.531 0.536
Ge 0.666 0.276 0.908
Pb 0.309 0.739 0.118
Pb 0.307 0.480 0.852
O 0.945 0.621 0.663
O 0.337 0.870 0.248
O 0.121 0.608 0.821
O 0.103 0.918 0.072
O 0.098 0.618 0.366
O 0.510 0.872 0.877
O 0.643 0.612 0.319
O 0.988 0.882 0.896
O 0.946 0.378 0.454
O 0.635 0.857 0.583
O 0.789 0.641 0.991
O 0.138 0.858 0.580
O 0.293 0.586 0.994
O 0.559 0.099 0.639
O 0.487 0.579 0.166
O 0.475 0.858 0.414
O 0.782 0.615 0.505
O 0.783 0.848 0.271
O 0.892 0.104 0.006
O 0.470 0.615 0.642
O 0.194 0.099 0.324
O 0.182 0.350 0.553
O 0.178 0.092 0.794
O 0.522 0.351 0.384
O 0.801 0.911 0.693
O 0.049 0.391 0.288
O 0.695 0.134 0.841
O 0.846 0.400 0.190
O 0.899 0.158 0.354
O 0.128 0.303 0.058
O 0.352 0.093 0.476
O 0.680 0.347 0.035
O 0.335 0.340 0.733
O 0.498 0.357 0.899
O 0.502 0.104 0.162
O 0.824 0.387 0.718
Ba has 8 to 12 O at 2.63–3.27 Å (uncounted ones from 3.17); Zr has 5 O at 1.91–2.23 Å; Ti has 5 or 6 O at 1.75–2.17 Å, not counting any longer bonds; Si has 4 O at 1.59–1.71 Å; Ge has 4 or 5 O at 1.71–1.96 Å; Pb has 6 O at 2.01–2.64 Å; O–O contacts of 1.46 Å.
Volume 14.23 Å³/atom. Energy +65.8 meV/atom.

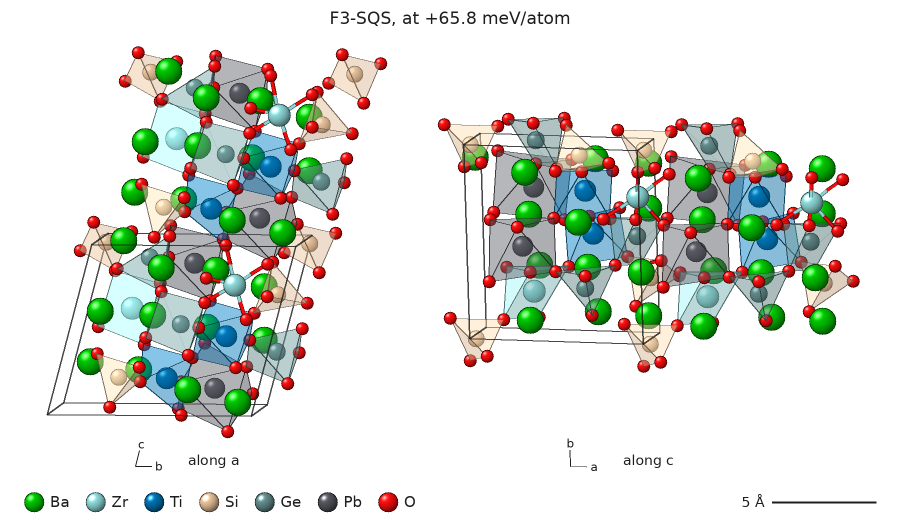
F3-SQS, at +65.8 meV/atom, seen along a (left) and along c (right), with its conventional cell outlined. Polyhedra are drawn round Zr, Ti, Si, Ge and Pb where four to nine neighbours enclose it, and the bonds of Ba are left out.

## Competing phases

587 phases of these elements were relaxed in the same potential. They are known or predicted structures, some with an element swapped. The lowest mixture of them with the composition Ba12Zr2Ti2Si3Ge3Pb2O36, by shares of the atoms, with formation energies in eV per atom:
0.1667 of BaTiO3 (R3m), -3.4052
0.2500 of BaGeO3 (C2/c), -2.6200
0.2500 of BaSiO3 (C2/c), -3.3554
0.3333 of Ba2ZrPbO6 (P-1), -2.7997
The mixture's formation energy is -2.9946 and that of the lowest state of Ba12Zr2Ti2Si3Ge3Pb2O36 is -2.9379 eV per atom, so the crystal lies 56.7 meV/atom above the mixture at 0 K, without zero-point energy. At 0 K in this potential, Ba12Zr2Ti2Si3Ge3Pb2O36 is unstable against decomposition into BaTiO3, BaGeO3, BaSiO3 and Ba2ZrPbO6. A competing phase that the list lacks would raise that height.

Other phases, with the space group that each started in, its formation energy in eV per atom and its height in meV per atom above that mixture's plane, which isn't unique, as the mixture has fewer phases than elements:
Pb3O4 (Pbam) -1.050, 0
Ba2SiO4 (P21/c) -3.367, 0
Ba3Zr2PbO9 (P-3m1) -3.085, 0
BaZrO3 (I4/mcm) -3.654, +1
BaZrO3 (Pm-3m) -3.654, +2
Ba2ZrTiO6 (Fm-3m) -3.528, +2
PbO (Pbcm) -1.102, +5
PbO (P4/nmm) -1.102, +5
Ba4Zr3TiO12 (P4/mmm) -3.588, +5
PbO (Pbcm) -1.099, +8
PbO (Pca21) -1.099, +8
BaGePbO4 (P212121) -2.178, +9
Ba2TiSi2O8 (P4bm) -3.357, +12
Ba4Ti5PbO15 (P4/mmm) -3.207, +15
BaGeO3 (P212121) -2.604, +16
BaSiO3 (P212121) -3.339, +16
Ba2GeO4 (P21/c) -2.826, +16
Ba2GeO4 (Pna21) -2.825, +17
TiPb15O17 (Pmm2) -1.298, +18
BaSi2PbO6 (Cmcm) -2.876, +22
GePb5O7 (Pbca) -1.312, +24
Pb2O3 (P21/c) -1.002, +25
BaSiO3 (P21/c) -3.330, +26
GePb3O5 (P21) -1.412, +27
BaPbO3 (I4/mcm) -1.917, +27
BaPbO3 (C2/m) -1.916, +27
BaPbO3 (Imma) -1.916, +27
BaPbO3 (Pnma) -1.916, +27
Pb3O4 (Pbam) -1.021, +30
Ba2Si3O8 (P21/c) -3.317, +32
Ba2Si3O8 (P21) -3.317, +32
Ba2TiGe2O8 (P4bm) -2.766, +36
Ba3Ti8Pb5O24 (Pmm2) -2.791, +41
Ba5Si8O21 (C2/c) -3.307, +41
Ba3Si5O13 (P21/c) -3.304, +43
Ba4Ti3O10 (Fmm2) -3.360, +44
BaZrSi2O7 (P21/c) -3.432, +45
BaTi4Pb3O12 (Pmm2) -2.672, +46
Ba4Ti3O10 (Cmce) -3.358, +46
Pb2O3 (P21/m) -0.981, +46
Ge3Pb5O11 (P3) -1.530, +48
SiPb2O4 (C2) -2.011, +48
SiPb2O4 (C2/c) -2.011, +48
Ba4Ti3O10 (I4/mmm) -3.356, +48
Pb5O6 (P21/c) -1.023, +48
SiPb3O5 (P21) -1.799, +48
Ba2Pb3O8 (C2/m) -1.671, +49
Ge3Pb5O11 (P-6) -1.528, +50
BaSi2O5 (Pnma) -3.293, +52
GePbO3 (R-3) -1.650, +53
Ba4Zr3O10 (I4/mmm) -3.570, +55
BaGe4O9 (P321) -2.232, +55
BaTi2O5 (C2) -3.351, +56
BaGe2O5 (Cmce) -2.370, +56
BaSi2O5 (C2/c) -3.288, +57
TiPbO3 (P4mm) -2.431, +57
BaZrSi3O9 (P-6c2) -3.387, +58
BaZrTiPbO6 (P4mm) -3.014, +58
TiPb2O4 (P42/mbc) -2.035, +60
BaTi2O5 (Pnma) -3.347, +60
ZrO2 (P21/c) -3.768, +60
Ba2Si3GeO10 (P21) -3.054, +61
BaTi2O5 (C2/m) -3.346, +61
Ba3Ti2O7 (Fmm2) -3.341, +62
BaGeO3 (C2/c) -2.558, +62
GePbO3 (P2/c) -1.641, +63
Zr3GeO8 (I-42m) -3.333, +63
Ba3Ti2O7 (I4/mmm) -3.339, +65
ZrGeO4 (I41/a) -2.900, +65
ZrTi4Pb5O15 (Cmm2) -2.474, +65
BaZrGe3O9 (P-6c2) -2.591, +66
Ba4Pb3O10 (I4/mmm) -2.049, +66
GePb2O4 (P42/mbc) -1.466, +67
Ba2Zr2Si3O12 (P213) -3.433, +67
ZrO2 (Pbca) -3.761, +68
BaZr2Ti3Pb4O15 (Pm) -2.705, +68
ZrO2 (Pbca) -3.759, +69
Ba2Zr7O16 (R-3) -3.690, +69
BaZr5Pb4O15 (Cm) -2.852, +71
SiPbO3 (P2/c) -2.368, +71
Si2Pb3O7 (R-3c) -2.146, +71
TiPbO3 (I4/m) -2.417, +72
ZrTiPb2O6 (P4mm) -2.541, +73
ZrTiPb2O6 (Cm) -2.541, +73
ZrTi2Pb3O9 (Cm) -2.499, +74
Ba3Pb2O7 (Cmcm) -2.112, +74
BaPb3O4 (P-62c) -1.605, +74
ZrTi2Pb3O9 (Pmm2) -2.496, +77
PbO2 (Pbcn) -0.898, +77
BaSi3GeO9 (P-6c2) -2.998, +77
Zr2TiPb3O9 (Cm) -2.579, +77
ZrPbO3 (Pbam) -2.662, +77
Ba3Zr2O7 (I4/mmm) -3.535, +77
PbO2 (P42/mnm) -0.896, +78
Ba2GeO4 (P21/c) -2.763, +79
ZrSiO4 (I41/amd) -3.498, +80
Ba2Si3Ge5O18 (P-6) -2.601, +80
Zr3TiPb4O12 (Pm) -2.597, +80
Zr2Ti3Pb5O15 (Pmm2) -2.509, +80
ZrTiPb2O6 (R3m) -2.533, +81
Zr3Ti2Pb5O15 (Cm) -2.557, +82
Zr4TiPb5O15 (P1) -2.607, +82
ZrPbO3 (Pba2) -2.657, +82
TiPb9O11 (P4) -1.353, +82
Zr3TiPb4O12 (P1) -2.594, +82
ZrTiPb2O6 (Cm) -2.532, +83
Zr4TiPb5O15 (Cm) -2.607, +83
Zr4TiPb5O15 (P1) -2.606, +83
Ba6Ti17O40 (C2/c) -3.325, +83
TiPbO3 (Pm-3m) -2.406, +83
Ba4Ti13O30 (Cmce) -3.324, +84
Zr2TiPb3O9 (P3m1) -2.570, +86
TiPb3O5 (P21) -1.787, +87
BaTiSi3O9 (P-6c2) -3.268, +87
ZrO2 (Pnma) -3.740, +88
ZrPbO3 (Amm2) -2.651, +88
Zr3Ti2Pb5O15 (R3m) -2.551, +89
BaSi3PbO9 (P-6c2) -2.743, +90
BaTiSi2O7 (P-1) -3.272, +91
BaTiGe3O9 (P-6c2) -2.476, +91
Ge3Pb3O10 (R-3) -1.550, +92
Zr2TiGeO8 (I-4) -3.198, +94
BaTi2O5 (Pmmn) -3.313, +94
Ba4Ti11O26 (P1) -3.311, +97
ZrGeO4 (I41/amd) -2.867, +98
Zr3PbO8 (I-42m) -3.016, +98
ZrPbO4 (I41/a) -2.303, +99
Pb3O5 (Cmce) -0.904, +104
GePbO4 (Pbcn) -1.434, +104
Ba2Ti9O20 (P-1) -3.303, +105
Ba4Ti11O26 (P1) -3.300, +108
BaTi4O9 (Pmmn) -3.301, +108
BaSi4O9 (P-6c2) -3.226, +112
Ba2PbO4 (I4/mmm) -2.247, +112
Ba7Pb17O24 (Pm) -1.663, +112
Zr3SiO8 (I-42m) -3.591, +112
Ba2TiO4 (I4/mmm) -3.290, +113
BaTi5O11 (P21/c) -3.295, +114
Zr3TiO8 (I-42m) -3.610, +114
Ba3SiO5 (I4/mcm) -3.256, +118
Ti3Pb2O8 (C2/m) -2.583, +118
Ti3PbO7 (P21/m) -2.872, +120
ZrTiO4 (P2/c) -3.499, +120
Ge3PbO7 (Pbca) -1.801, +120
BaTi6O13 (P-1) -3.285, +124
Ba2TiO4 (P21/c) -3.279, +124
Ba4Pb4O11 (Pm) -1.884, +124
Ba3GeO5 (P4/ncc) -2.841, +124
Ba2TiO4 (Pna21) -3.278, +124
Ba2Ti3O8 (C2/m) -3.281, +125
Ba3GeO5 (I4/mcm) -2.840, +126
Zr3PbO7 (P21/m) -3.207, +127
Ge2PbO6 (P-31m) -1.599, +127
Ge4PbO9 (C2) -1.829, +131
GeO2 (Pnnm) -1.967, +135
GeO2 (P42/mnm) -1.967, +135
Ba2ZrO4 (I4/mmm) -3.445, +137
ZrSiO4 (I41/a) -3.440, +138
Ge4PbO9 (P321) -1.820, +139
Zr5Ti7O24 (Pc) -3.443, +142
ZrTiO4 (P1) -3.476, +143
Ti2PbO5 (Pmmn) -2.691, +144
Ba3Ge9O22 (P2/c) -2.142, +147
Ba2Ti11O24 (P1) -3.259, +150
Ba4Ti12O27 (C2/m) -3.318, +153
GeO2 (Pbcn) -1.948, +154
Zr5Ti7O24 (P2) -3.425, +160
Ba3SiO5 (Cm) -3.205, +169
Ti8Pb8O23 (Pm) -2.361, +173
ZrTi2O6 (P1) -3.375, +175
SiO2 (P3221) -3.149, +179
SiO2 (P3121) -3.149, +179
ZrTiO4 (P21212) -3.440, +179
ZrSi2O6 (C2/c) -3.314, +180
SiO2 (C2/c) -3.147, +181
Ba3GeO5 (R3m) -2.783, +182
TiO2 (Pbcn) -3.226, +185
TiO2 (Pbca) -3.225, +186
TiO2 (I41/amd) -3.223, +187
SiO2 (I-42d) -3.139, +189
Ba2PbO4 (Pbam) -2.169, +190
TiO2 (C2/m) -3.218, +192
Ba3SiO5 (P63mc) -3.181, +193
GeO2 (P3121) -1.905, +196
Si4PbO9 (C2) -2.806, +204
BaPbO2 (P21/c) -2.046, +206
TiGe2O6 (C2/c) -2.327, +211
TiGe2O6 (P21/c) -2.327, +211
Si2GeO6 (C2/c) -2.708, +211
SiGeO4 (I-4) -2.503, +212
Ba3TiO5 (I4/mcm) -3.190, +212
TiSi2O6 (C2/c) -3.142, +213
Ti3GeO8 (C222) -2.869, +214
TiSi2O6 (Pbca) -3.138, +217
Ba3Pb2O6 (I4/mmm) -2.092, +228
Ba2Ti6O13 (C2/m) -3.308, +229
TiGeO4 (I-4m2) -2.520, +236
BaPbO2 (C2/c) -2.016, +236
TiSi2O6 (Pbca) -3.092, +263
BaTi10O20 (P-1) -3.233, +264
BaTi8O16 (C2) -3.248, +269
Ba4PbO6 (R-3c) -2.463, +274
BaTi7O14 (P-1) -3.255, +277
Ba3Ti20O40 (C2/m) -3.257, +281
BaTi6O12 (C2/m) -3.258, +293
BaTi6O12 (I4/m) -3.257, +294
Ti9O17 (P-1) -3.200, +315
BaO2 (I4/mmm) -2.172, +330
Ti8O15 (P-1) -3.197, +331
Ba4ZrO6 (R-3c) -3.167, +348
Ti7O13 (P-1) -3.193, +352
Ba2PbO3 (P-1) -2.274, +360
BaO2 (Pnma) -2.139, +363
Ba3Ti3O8 (C2/m) -3.217, +380
Ti6O11 (P-1) -3.187, +382
Ba3PbO4 (C2/m) -2.440, +385
Ti6O11 (C2/m) -3.169, +400
BaO2 (P21/c) -2.090, +412
Ba6ZrO8 (Fm-3m) -3.058, +425
Ti5O9 (P-1) -3.177, +426
Zr6O11 (Pmm2) -3.579, +433
Ba4PbO5 (I4) -2.497, +442
BaTi11O20 (P-1) -3.214, +449
Ti3GeO7 (P21/m) -2.830, +469
Ti4O7 (P-1) -3.162, +494
BaTi6O11 (Cmc21) -3.196, +512
BaO (Fm-3m) -2.843, +554
BaO (Cmcm) -2.827, +570
Ti4O7 (P-1) -3.085, +570
BaO (P63/mmc) -2.815, +582
Ba2Ti2O5 (P4/mmm) -3.122, +582
Ba2Ti2O5 (Imma) -3.105, +599
Ti13O22 (Cmce) -3.114, +605
BaO4 (P21/c) -1.177, +608
Ti3O5 (C2/m) -3.138, +610
Ti3O5 (C2/c) -3.135, +613
Ti3O5 (C2/m) -3.123, +625
Ti3O5 (Cmcm) -3.113, +634
Ba2Ti13O22 (Cmce) -3.182, +665
Ti11O18 (P1) -3.108, +675
BaO (P4/nmm) -2.707, +691
Ti8O13 (R-3) -3.089, +707
O2 (C2/m) 0.000, +711
O2 (P41212) 0.001, +711
Ti5O8 (P1) -3.105, +721
BaO6 (C2/c) -0.744, +734
Ti19O30 (P1) -3.100, +751
BaO10 (P4/mcc) -0.358, +841
Ti2O3 (Pnma) -3.106, +845
BaO10 (P4/mmm) -0.345, +855
Ti2O3 (R-3c) -3.094, +857
Ti2O3 (Immm) -3.080, +871
Ti2O3 (P21/m) -3.035, +916
Zr2O3 (Pnma) -3.383, +1069
Ti3O4 (I4/mmm) -2.954, +1228
Ti10O13 (C2/m) -2.934, +1298
Ti4O5 (I4/m) -2.890, +1420
Pb (Fm-3m) 0.000, +1503
Pb (P63/mmc) 0.005, +1507
Pb (P63/mmc) 0.009, +1511
Ti6O7 (C2/m) -2.832, +1617
BaPb12 (I4/mmm) -0.093, +1762
Ba3O2 (I41md) -2.151, +1784
Ba2Pb17 (R-3m) -0.137, +1848
BaPb8 (I4/mmm) -0.156, +1855
BaPb5 (P6/mmm) -0.295, +1971
BaPb5 (Imma) -0.267, +2000
TiO (P-62m) -2.731, +2029
BaPb4 (Cmcm) -0.354, +2065
TiO (C2/m) -2.688, +2072
TiO (P-6m2) -2.659, +2101
Ba3Pb11 (Immm) -0.363, +2122
BaPb3 (R-3m) -0.470, +2178
BaPb3 (P63/mmc) -0.468, +2180
BaPb3 (P4mm) -0.459, +2189
BaPb3 (Pm-3m) -0.438, +2210
Ba2O (Ibam) -1.846, +2447
BaPb2 (P-3m1) -0.570, +2460
BaPb2 (Pnma) -0.565, +2464
Ba2O (P4/nmm) -1.801, +2492
ZrO (P-62m) -2.892, +2495
Ba3PbO (Pnma) -1.595, +2498
Ba3PbO (Pm-3m) -1.593, +2500
BaPb2 (I41/amd) -0.502, +2528
Ba3Pb5 (Cmcm) -0.639, +2582
Ba2Pb3 (P4/mbm) -0.623, +2712
Ba3Pb4 (P42/mnm) -0.657, +2810
Ba3Pb4 (Cmmm) -0.657, +2810
BaPb (Cmcm) -0.735, +3058
Ba9Pb3O2 (P-3m1) -1.212, +3123
Ba3GeO (Pnma) -1.511, +3259
Ba3GeO (Imma) -1.507, +3262
Ba3GeO (Pm-3m) -1.472, +3297
Ba5Pb4 (Pnma) -0.699, +3348
Ba5Pb4 (C2/m) -0.698, +3350
Ti3O2 (R-3c) -2.191, +3379
Ba6Pb2O (P21/c) -1.036, +3433
Ba3Pb2 (P43212) -0.697, +3554
Ba10Ge7O3 (P-6m2) -1.262, +3596
Ba5Pb3 (P4/ncc) -0.688, +3678
Ba5Pb3 (I4/mcm) -0.687, +3679
Ba5Pb3 (P63/mcm) -0.634, +3732
Ba2Pb (Pnma) -0.677, +3880
TiPb2 (I4/mcm) -0.054, +3884
Ba2Pb (Fm-3m) -0.615, +3942
Ba2GePb (P21/m) -0.680, +3959
Ba21Ge2O5 (Fd-3m) -1.057, +3982
Ba2Ge2Pb (Cmmm) -0.617, +4071
Ba3SiO (Pnma) -1.401, +4104
Ba3SiO (Imma) -1.396, +4109
Ba3SiO (Pm-3m) -1.360, +4144
ZrPb2 (Fddd) -0.191, +4165
Ti2O (P-3m1) -1.935, +4175
Ti2O (Pnnm) -1.930, +4180
Ti2O (Pbcn) -1.924, +4186
Ti2O (P312) -1.894, +4217
Ba6Ge2O (P21/c) -0.965, +4255
Ba21Si2O5 (Fd-3m) -1.017, +4285
Ti2Pb3 (Cmce) -0.104, +4322
Ba5Ge2Pb (I4/mcm) -0.658, +4554
BaGe2 (Pnma) -0.583, +4701
BaGe2 (P-3m1) -0.576, +4708
Ba3Ge5 (Cmcm) -0.613, +4721
BaGe2 (I41/amd) -0.547, +4737
Ba3Ge4 (Cmmm) -0.644, +4755
Ba3Ge4 (P42/mnm) -0.642, +4756
Ba2Ge3 (Cmcm) -0.571, +4793
BaGe3 (P63/mmc) -0.384, +4800
Ba3Ge4 (P63/m) -0.596, +4802
BaGe (Cmcm) -0.681, +4803
Ti5O2 (C2/c) -1.660, +4836
Ba8Ge43 (R32) -0.229, +4843
Ba7Ge39 (Cmc21) -0.213, +4854
BaGe6 (Cmcm) -0.184, +4871
Ge (Fd-3m) 0.000, +4884
Ba7Ge6 (Pnma) -0.642, +4888
Ge (P63/mmc) 0.008, +4892
Ge (P63/mmc) 0.018, +4902
Ti3GeO (Cmcm) -1.486, +4919
Ba5Ge4 (C2/m) -0.617, +4934
Zr2O (P-31m) -1.989, +4957
Zr2O (P312) -1.963, +4982
Ba3Ge2 (P43212) -0.615, +4989
Zr2O (P-3m1) -1.925, +5020
Ba5Ge3 (P4/ncc) -0.596, +5038
Ba5Ge3 (I4/mcm) -0.592, +5042
Ba2Ge (Pnma) -0.585, +5099
SiGe15 (Pmm2) 0.003, +5116
Ba2Ge (Fm-3m) -0.532, +5152
Zr5Pb3O (P63/mcm) -0.928, +5242
SiGe9 (R3m) 0.005, +5257
Ba5Ge2 (C2/c) -0.451, +5290
Ti3O (P-31c) -1.492, +5293
Ti3O (P312) -1.488, +5297
Ti3O (R32) -1.476, +5309
Ti3O (R-3c) -1.473, +5312
Ti6Pb5 (P63/mmc) -0.150, +5338
ZrTi6Pb6 (P6/mmm) -0.191, +5343
Ti6Pb5 (Immm) -0.138, +5351
Ti6Pb5 (Ibam) -0.094, +5394
Ti5Ge3O (P63/mcm) -1.206, +5396
Ti24Pb19 (P2/m) -0.140, +5441
Ti6Pb2O (P-3m1) -0.759, +5527
Zr3GeO (Cmcm) -1.615, +5541
ZrTi2O (Cmmm) -1.532, +5566
Ba5Si2Pb (I4/mcm) -0.545, +5586
Ti3SiO (Cmcm) -1.524, +5616
Zr5O2 (C2/c) -1.717, +5673
TiGe2 (Fddd) -0.407, +5785
TiGe2 (Cmcm) -0.392, +5801
Ba2SiGe (Amm2) -0.584, +5819
Ba4SiGe (R-3m) -0.445, +5852
Zr5Pb4 (P63/mcm) -0.397, +5861
Zr5Ge3O (P63/mcm) -1.394, +5903
Ba3Si2Ge2 (Immm) -0.545, +5903
Zr5Pb4 (P41212) -0.323, +5935
Zr24Pb19 (P2/m) -0.338, +5942
Ti5Pb3 (P63/mcm) -0.124, +5946
ZrGe2 (Cmcm) -0.639, +5971
Ti4O (R-3) -1.191, +5999
BaSiGe (P213) -0.472, +6037
Ti5SiPb3 (P63/mcm) -0.295, +6052
Zr5GePb3 (P63/mcm) -0.577, +6057
Ba5Si2Ge (I4/mcm) -0.484, +6069
ZrTi6Pb4 (R-3m) -0.195, +6072
Ba (Im-3m) 0.000, +6084
Ba (Cmcm) 0.000, +6084
Ba (Fm-3m) 0.014, +6098
Zr10Pb7 (P-31m) -0.391, +6147
Zr5Ti5Pb6 (Amm2) -0.295, +6166
Zr3O (R-3c) -1.524, +6200
Zr3O (R32) -1.524, +6200
Zr3O (P6322) -1.523, +6202
Zr3Ti2Pb3 (P63/mcm) -0.328, +6211
Ti2Pb (Pnma) -0.149, +6225
Ti2Pb (I4/mmm) -0.141, +6233
Ba8Si6Pb (Pbcn) -0.526, +6244
Zr3SiO (Cmcm) -1.633, +6259
Ti2Pb (P63/mmc) -0.112, +6262
TiGe (Pnma) -0.576, +6271
Zr20Pb13 (P2/m) -0.387, +6303
Ti6Ge5 (Ibam) -0.665, +6360

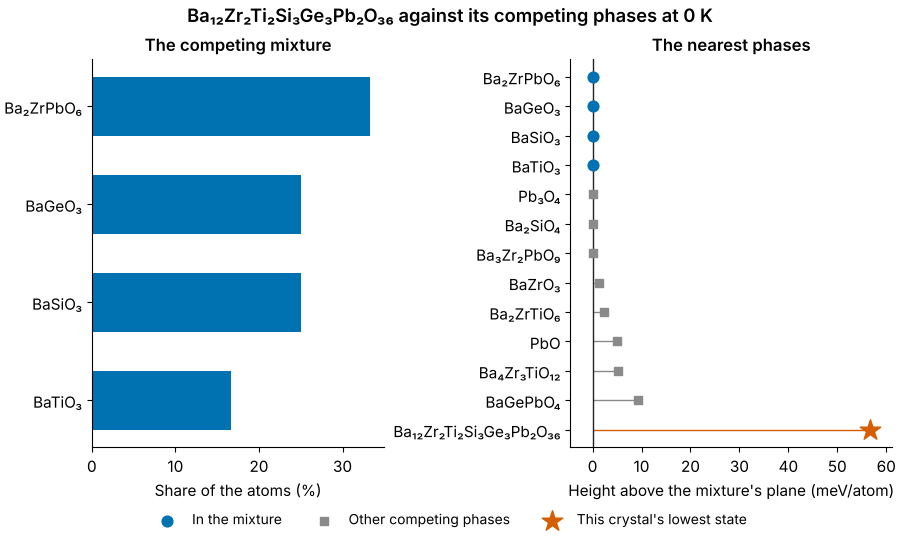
At 0 K the lowest state of Ba12Zr2Ti2Si3Ge3Pb2O36 lies 56.7 meV/atom above the lowest mixture of the competing phases that were tried, which by shares of the atoms is 33% Ba2ZrPbO6, 25% BaGeO3, 25% BaSiO3 and 17% BaTiO3. On the right, the lowest form of each nearby phase is set against a plane through the mixture's energies. With fewer phases than elements that plane isn't unique, so the other phases' heights depend on its choice.

## The polymorphs against temperature

A polymorph is one ordered structure, or one framework with all its orderings, and states of nearly the same structure count as one. Its free energy is its static energy, with the free energy of its own orderings if it has any, plus harmonic vibrations, which for a framework are interpolated between those of up to three orderings. The symmetry copies of a framework's lowest ordering don't count as entropy in it, though some may remain where its symmetry wasn't found. Polymorphs don't mix: at each temperature the crystal takes the one of lowest free energy. The harmonic estimate flatters floppy frameworks, above all when hot, and knows nothing of melting. Orderings are worked out for only a few frameworks at most, so any other polymorph has no entropy of mixing, and its free energy is an upper bound.

The polymorphs in order of free energy at 300 K, with the space group (at a tolerance of its own, so it can differ from the other tables') and the volume in Å³/atom of the lowest state, and the energy in meV per atom above the products: static, and then the free energy at 100, 300, 600 and 900 K:
F1, P1, 14.25: +56.7; +56.0, +55.4, +55.0, +59.5 (orderings of one framework, which takes in F2)
F3, P1, 14.57: +74.3; +72.5, +69.8, +65.3, +65.1 (orderings of one framework)
S1515, P1, 14.45: +87.1; +85.9, +84.7, +83.5, +87.6 (vibrations borrowed from the most alike state)
S1661, P1, 14.40: +88.5; +87.2, +86.1, +84.5, +88.1 (vibrations borrowed from the most alike state)
S1835, P1, 14.84: +90.0; +88.8, +87.6, +86.4, +90.6 (vibrations borrowed from the most alike state)
S2090, P1, 15.01: +92.4; +91.2, +90.3, +89.5, +94.0 (vibrations borrowed from the most alike state)
S2197, P1, 14.61: +93.5; +92.4, +91.1, +89.8, +93.9 (vibrations borrowed from the most alike state)
S2279, P1, 14.70: +94.3; +93.0, +91.7, +90.2, +94.2 (vibrations borrowed from the most alike state)
S2214, P1, 14.30: +93.7; +92.6, +91.7, +90.9, +95.5 (vibrations borrowed from the most alike state)
S2456, P1, 14.43: +97.1; +96.2, +95.2, +94.5, +99.1 (vibrations borrowed from the most alike state)
S2457, P1, 14.48: +97.2; +96.2, +95.3, +94.5, +99.1 (vibrations borrowed from the most alike state)
S2508, P1, 14.41: +98.5; +97.3, +96.1, +95.0, +99.2 (vibrations borrowed from the most alike state)

Would Ba12Zr2Ti2Si3Ge3Pb2O36 split into other compounds? At each temperature in K, its lowest polymorph, that polymorph's free energy in meV per atom above the products', so that it splits where this is positive, and the reaction:
0 (static): S1, +56.7; Ba12Zr2Ti2Si3Ge3Pb2O36 → 2 BaTiO3 + 3 BaGeO3 + 3 BaSiO3 + 2 Ba2ZrPbO6
100: F1, +56.0; Ba12Zr2Ti2Si3Ge3Pb2O36 → 2 BaTiO3 + 3 BaGeO3 + 3 BaSiO3 + 2 Ba2ZrPbO6
200: F1, +55.7; Ba12Zr2Ti2Si3Ge3Pb2O36 → 2 BaTiO3 + 3 BaGeO3 + 3 BaSiO3 + 2 Ba2ZrPbO6
300: F1, +55.4; Ba12Zr2Ti2Si3Ge3Pb2O36 → 2 BaTiO3 + 3 BaGeO3 + 3 BaSiO3 + 2 Ba2ZrPbO6
450: F1, +54.9; Ba12Zr2Ti2Si3Ge3Pb2O36 → 2 BaTiO3 + 3 BaGeO3 + 3 BaSiO3 + 2 Ba2ZrPbO6
600: F1, +55.0; Ba12Zr2Ti2Si3Ge3Pb2O36 → Ba2SiO4 + BaTiO3 + Ba2TiSi2O8 + 3 BaGeO3 + 2 Ba2ZrPbO6
750: F1, +55.8; 3 Ba12Zr2Ti2Si3Ge3Pb2O36 → 2 Pb3O4 + 7 Ba2SiO4 + 5 BaTiO3 + 6 BaZrO3 + Ba2TiSi2O8 + 9 BaGeO3 + 2 O2 (gas)
900: F1, +59.5; 3 Ba12Zr2Ti2Si3Ge3Pb2O36 → 7 Ba2SiO4 + 5 BaTiO3 + 6 BaZrO3 + Ba2TiSi2O8 + 9 BaGeO3 + 6 PbO + 3 O2 (gas)

In this potential, at 100, 200, 300 and 450 K Ba12Zr2Ti2Si3Ge3Pb2O36 is unstable, and would split into Ba2ZrPbO6, BaGeO3, BaSiO3 and BaTiO3; at 600 K it is unstable, and would split into Ba2SiO4, Ba2TiSi2O8, Ba2ZrPbO6, BaGeO3 and BaTiO3; at 750 K it is unstable, and would split into Ba2SiO4, Ba2TiSi2O8, BaGeO3, BaTiO3, BaZrO3, Pb3O4 and O2 gas; at 900 K it is unstable, and would split into Ba2SiO4, Ba2TiSi2O8, BaGeO3, BaTiO3, BaZrO3, PbO and O2 gas. The products are the lowest mixture of the competing phases at each temperature, as ordered harmonic solids or ideal gases at 1 bar. There are no liquids, so a temperature at which a gas appears is rough. They form no solid solutions, which flatters a hot crystal. Nothing here says how fast it would split. Among the products at 0 K, Ba2ZrPbO6 came from a known structure with an element swapped.

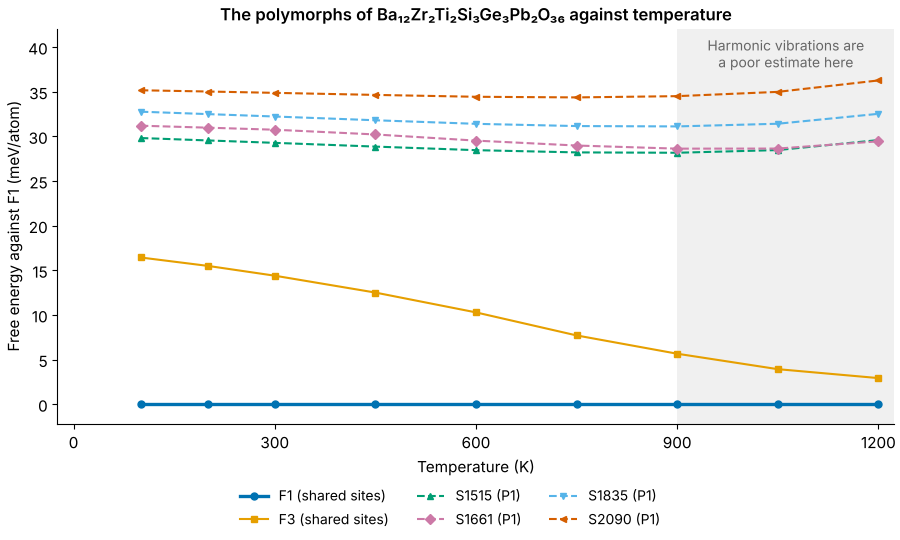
The free energies of the 6 polymorphs that come nearest to the lowest at some temperature up to 900 K, each with harmonic vibrations and any orderings of its own. The lowest is F1 from 100 to 900 K. The next is F3 at 300 K, 14.4 meV/atom higher, and F3 at 900 K, 5.6 meV/atom higher. Dashed lines are rough: S1515, S1661, S1835 and S2090 have a like state's vibrations.

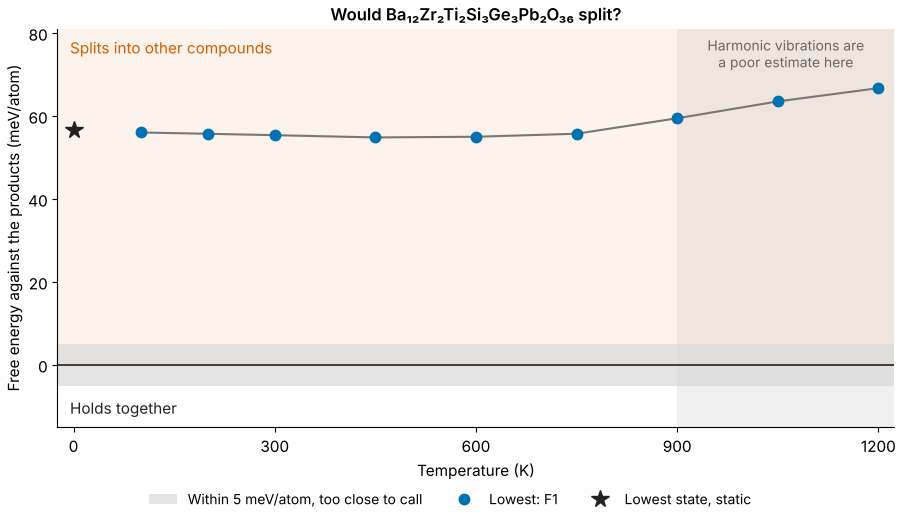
The free energy of the lowest polymorph against the lowest products at each temperature, in the learned potential with harmonic vibrations on both sides. It lies at +55.4 meV/atom at 300 K and +59.5 at 900 K. The products are Ba2ZrPbO6, BaGeO3, BaSiO3 and BaTiO3 at 300 K, and Ba2SiO4, Ba2TiSi2O8, BaGeO3, BaTiO3, BaZrO3, PbO and O2 gas at 900 K. They form no solid solutions, and nothing is allowed to melt.
